# Powder patterns and thermal motion: Sr2SnB12O21, polymorph F1

DFT here is VASP in r²SCAN+rVV10.

The nominal charges in Sr2SnB12O21 are Sr +2, Sn +2, B +3 and O -2.

The phonons here are calculated in the learned interatomic potential that was used for the structure search.

A powder pattern is how a laboratory would recognise the phase. The lines' places follow from the cell by Bragg's law, λ = 2d sin θ, and their strengths from the structure factor F = Σ f·exp(−2π² g·U·g)·exp(2πi g·r), summed over the atoms. Here g is the reciprocal vector of length 1/d, r an atom's place, U its tensor of mean square displacements, and f its scattering strength. For X-rays f starts at the atomic number and falls with sin θ/λ, and for neutrons it's a fixed length, which doesn't grow with the atomic number. Both come from standard tables for neutral, natural atoms. The wavelength is set to λ = 1.5406 Å (copper Kα₁) throughout.

Polymorph F1's values are those of ordering F1-1 (P1, 36 atoms) alone. It stands for 100% of the weight at 300 K, which is its own and that of any other orderings that weren't calculated and are assigned to it. It is periodic, so disorder among the sites isn't included.

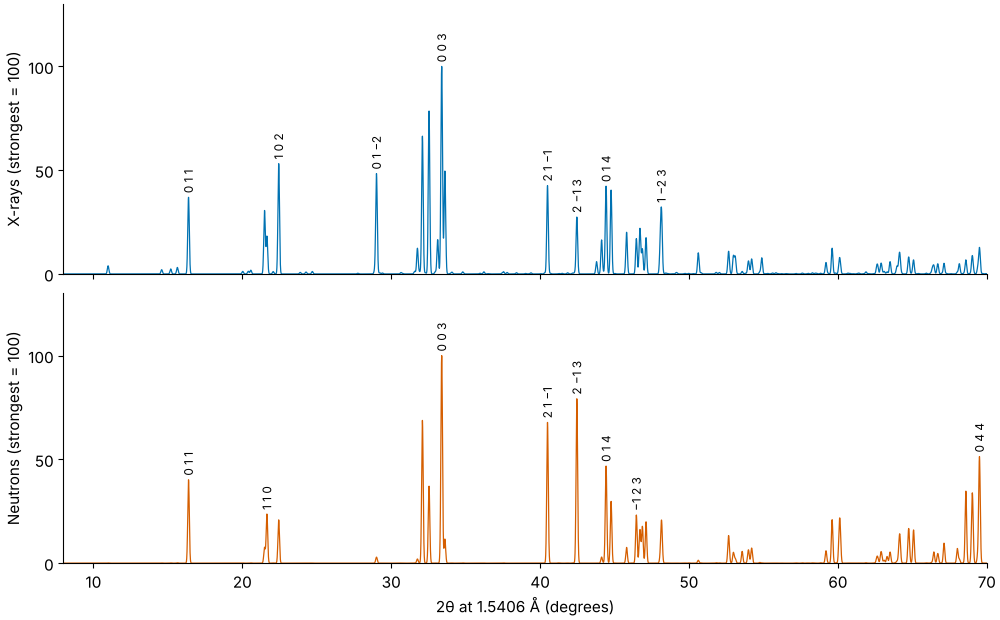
The calculated powder pattern of F1, for X-rays (top) and neutrons (bottom). Lines are given a full width of 0.12°, and some strong peaks are labelled, in the conventional cell of F1, by the reflection that adds the most at their top.

## Polymorph F1

DFT's static cell, in P1, has a = 6.128, b = 6.178 and c = 8.630 Å, with α = 78.5°, β = 71.4° and γ = 89.1°. The thermal strain comes from the learned potential's phonons in twelve strained cells. To first order it is the elastic compliance times Σ E·γ/V, where E is a mode's energy with its zero-point part, γ its Grüneisen tensor and V the volume. At 300 K that gives 0.43%, 0.37% and 0.48% along a, b and c. The cell then has a = 6.155, b = 6.201 and c = 8.671 Å, with α = 78.5°, β = 71.5° and γ = 89.1°, which is 1.3% larger in volume. The fractional coordinates are left as DFT's.

### Thermal motion

An atom of mass m has U = Σ E·e·e*/(m·ω²), averaged over the mesh's wave vectors and summed over the branches, where E is a mode's energy with its zero-point part and e the atom's part of its eigenvector. These come from the learned potential's harmonic phonons, on a mesh of 8×8×6. A finite mesh misses a little of the longest waves' motion. At 300 K the distinct sites have the following, in Å², with B = 8π²U for the mean.

| Element and Wyckoff letter | x | y | z | Least U | Middle | Greatest | Mean U | B |
| --- | --- | --- | --- | --- | --- | --- | --- | --- |
| B a | 0.8461 | 0.6268 | 0.3258 | 0.0031 | 0.0033 | 0.0036 | 0.0033 | 0.26 |
| B a | 0.4943 | 0.9997 | 0.7017 | 0.0031 | 0.0034 | 0.0035 | 0.0033 | 0.26 |
| B a | 0.8647 | 0.0000 | 0.4368 | 0.0031 | 0.0033 | 0.0039 | 0.0034 | 0.27 |
| B a | 0.2326 | 0.6104 | 0.0810 | 0.0031 | 0.0033 | 0.0035 | 0.0033 | 0.26 |
| B a | 0.5089 | 0.9592 | 0.9929 | 0.0031 | 0.0032 | 0.0040 | 0.0034 | 0.27 |
| B a | 0.1603 | 0.3345 | 0.3681 | 0.0031 | 0.0033 | 0.0034 | 0.0033 | 0.26 |
| B a | 0.5267 | 0.3336 | 0.1055 | 0.0031 | 0.0034 | 0.0036 | 0.0034 | 0.27 |
| B a | 0.8937 | 0.9407 | 0.7467 | 0.0031 | 0.0033 | 0.0035 | 0.0033 | 0.26 |
| B a | 0.1806 | 0.2956 | 0.6581 | 0.0031 | 0.0033 | 0.0035 | 0.0033 | 0.26 |
| B a | 0.8310 | 0.6695 | 0.0337 | 0.0031 | 0.0034 | 0.0034 | 0.0033 | 0.26 |
| B a | 0.1952 | 0.6678 | 0.7737 | 0.0031 | 0.0033 | 0.0037 | 0.0034 | 0.26 |
| B a | 0.5640 | 0.2760 | 0.4134 | 0.0031 | 0.0034 | 0.0034 | 0.0033 | 0.26 |
| O a | 0.6660 | 0.4649 | 0.4401 | 0.0027 | 0.0039 | 0.0065 | 0.0043 | 0.34 |
| O a | 0.0647 | 0.5019 | 0.2514 | 0.0025 | 0.0027 | 0.0048 | 0.0033 | 0.26 |
| O a | 0.7742 | 0.7379 | 0.1877 | 0.0026 | 0.0033 | 0.0070 | 0.0043 | 0.34 |
| O a | 0.0915 | 0.6809 | 0.9598 | 0.0025 | 0.0027 | 0.0046 | 0.0033 | 0.26 |
| O a | 0.8939 | 0.7731 | 0.4223 | 0.0024 | 0.0040 | 0.0080 | 0.0048 | 0.38 |
| O a | 0.4222 | 0.7793 | 0.7051 | 0.0028 | 0.0040 | 0.0062 | 0.0043 | 0.34 |
| O a | 0.0401 | 0.7732 | 0.6894 | 0.0026 | 0.0033 | 0.0066 | 0.0042 | 0.33 |
| O a | 0.3382 | 0.7968 | 0.1071 | 0.0027 | 0.0039 | 0.0062 | 0.0043 | 0.34 |
| O a | 0.7312 | 0.8330 | 0.9173 | 0.0025 | 0.0028 | 0.0047 | 0.0034 | 0.26 |
| O a | 0.4472 | 0.0757 | 0.8527 | 0.0026 | 0.0034 | 0.0069 | 0.0043 | 0.34 |
| O a | 0.7557 | 0.0114 | 0.6268 | 0.0025 | 0.0028 | 0.0051 | 0.0035 | 0.27 |
| O a | 0.5700 | 0.1085 | 0.0848 | 0.0024 | 0.0041 | 0.0082 | 0.0049 | 0.39 |
| O a | 0.1165 | 0.4142 | 0.5194 | 0.0026 | 0.0033 | 0.0065 | 0.0041 | 0.32 |
| O a | 0.7045 | 0.1044 | 0.3572 | 0.0026 | 0.0034 | 0.0066 | 0.0042 | 0.33 |
| O a | 0.9946 | 0.1358 | 0.7727 | 0.0026 | 0.0040 | 0.0063 | 0.0043 | 0.34 |
| O a | 0.0885 | 0.1137 | 0.3794 | 0.0026 | 0.0040 | 0.0064 | 0.0043 | 0.34 |
| O a | 0.3950 | 0.1684 | 0.5854 | 0.0025 | 0.0028 | 0.0050 | 0.0034 | 0.27 |
| O a | 0.4250 | 0.3457 | 0.2913 | 0.0025 | 0.0027 | 0.0049 | 0.0034 | 0.27 |
| O a | 0.2229 | 0.4384 | 0.7598 | 0.0024 | 0.0041 | 0.0106 | 0.0057 | 0.45 |
| O a | 0.7598 | 0.4457 | 0.0360 | 0.0027 | 0.0038 | 0.0065 | 0.0043 | 0.34 |
| O a | 0.3779 | 0.4429 | 0.0205 | 0.0026 | 0.0033 | 0.0068 | 0.0042 | 0.33 |
| Sr a | 0.3590 | 0.8085 | 0.3885 | 0.0051 | 0.0055 | 0.0081 | 0.0062 | 0.49 |
| Sr a | 0.6927 | 0.4739 | 0.7212 | 0.0049 | 0.0053 | 0.0088 | 0.0063 | 0.50 |
| Sn a | 0.9980 | 0.1549 | 0.0410 | 0.0053 | 0.0063 | 0.0337 | 0.0151 | 1.19 |

| T (K) | Mean U of B | Mean U of O | Mean U of Sr | Mean U of Sn |
| --- | --- | --- | --- | --- |
| 0 | 0.0023 | 0.0024 | 0.0016 | 0.0020 |
| 100 | 0.0024 | 0.0026 | 0.0025 | 0.0053 |
| 200 | 0.0028 | 0.0033 | 0.0043 | 0.0102 |
| 300 | 0.0033 | 0.0041 | 0.0063 | 0.0151 |
| 400 | 0.0039 | 0.0051 | 0.0083 | 0.0201 |
| 600 | 0.0053 | 0.0072 | 0.0123 | 0.0301 |
| 900 | 0.0074 | 0.0105 | 0.0184 | 0.0451 |

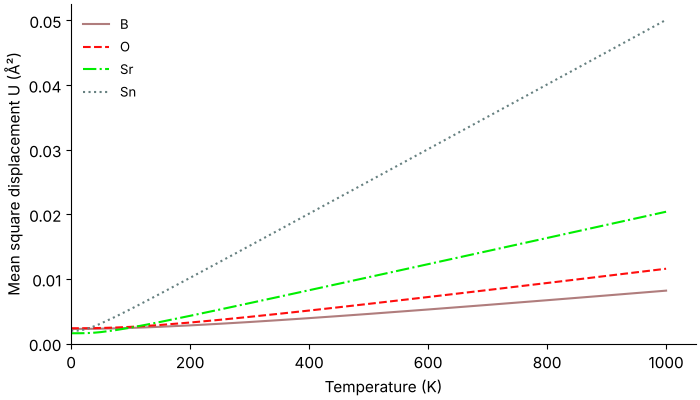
The harmonic mean square displacement along one direction in F1, averaged over directions and over each element's atoms. What remains at 0 K is zero-point motion.

### The strongest X-ray line, worked through

For 1 2 1, d = 2.7866 Å, so 2θ = 32.09° and sin θ/λ = 0.1794 per Å. Each element's sum is over its atoms in the calculated cell of 36, and holds their phases and thermal factors.

| Element | f (electrons) | Sum, real part | Imaginary part |
| --- | --- | --- | --- |
| B | 2.93 | −5.589 | 6.457 |
| O | 5.97 | −3.264 | 3.819 |
| Sr | 30.88 | −1.278 | 1.487 |
| Sn | 41.52 | −0.558 | 0.779 |

Adding f times each sum gives |F| = 155.2 electrons. The line's strength is |F|² times the number of equivalent reflections, 2, times the Lorentz and polarisation factor (1 + cos²2θ)/(sin²θ·cos θ) = 23.4. Neutrons have the same form without the factor 1 + cos²2θ.

### Lines

From 2θ = 3.1° to 70°, 114 distinct reflections reach 1% of the strongest for X-rays or for neutrons. Reflections that overlap are listed apart.

| h k l | d (Å) | 2θ (°) | Equivalents | X-ray F (electrons) | X-ray strength (strongest = 100) | Neutron F (fm) | Neutron strength (strongest = 100) |
| --- | --- | --- | --- | --- | --- | --- | --- |
| 0 0 1 | 8.0477 | 10.99 | 2 | 12.4 | 5.9 | 1.3 | 0.1 |
| 0 1 0 | 6.0693 | 14.58 | 2 | 12.0 | 3.1 | 1.5 | 0.1 |
| 1 0 0 | 5.8276 | 15.19 | 2 | 13.5 | 3.6 | 1.9 | 0.1 |
| 1 0 1 | 5.6626 | 15.64 | 2 | 15.9 | 4.7 | 2.5 | 0.2 |
| 0 1 1 | 5.4052 | 16.39 | 2 | 57.3 | 55.6 | 37.6 | 50.8 |
| 0 1 −1 | 4.4304 | 20.03 | 2 | 12.9 | 1.9 | 2.0 | 0.1 |
| 1 1 1 | 4.3504 | 20.40 | 2 | 13.4 | 2.0 | 1.4 | 0.0 |
| 1 −1 0 | 4.3141 | 20.57 | 2 | 16.0 | 2.7 | 2.6 | 0.2 |
| 1 0 −1 | 4.1314 | 21.49 | 2 | 68.8 | 45.9 | 21.2 | 9.5 |
| 1 1 0 | 4.1011 | 21.65 | 2 | 53.4 | 27.2 | 37.9 | 29.8 |
| 0 0 2 | 4.0238 | 22.07 | 2 | 13.7 | 1.7 | 2.3 | 0.1 |
| 1 0 2 | 3.9588 | 22.44 | 2 | 67.3 | 40.2 | 26.0 | 13.1 |
| 1 −1 1 | 3.9581 | 22.44 | 2 | 67.2 | 40.1 | 26.1 | 13.2 |
| 0 1 2 | 3.7219 | 23.89 | 2 | 12.0 | 1.1 | 1.1 | 0.0 |
| −1 1 1 | 3.6634 | 24.28 | 2 | 13.7 | 1.4 | 2.0 | 0.1 |
| 1 1 2 | 3.6014 | 24.70 | 2 | 15.7 | 1.8 | 2.1 | 0.1 |
| 1 −1 2 | 3.0889 | 28.88 | 2 | 18.8 | 1.8 | 2.2 | 0.1 |
| 0 1 −2 | 3.0769 | 29.00 | 2 | 85.6 | 37.8 | 12.1 | 1.7 |
| 2 0 1 | 3.0740 | 29.02 | 2 | 85.5 | 37.7 | 13.2 | 2.1 |
| 2 0 0 | 2.9138 | 30.66 | 2 | 14.8 | 1.0 | 2.6 | 0.1 |
| 2 0 2 | 2.8313 | 31.57 | 2 | 21.1 | 1.9 | 3.7 | 0.1 |
| −1 1 2 | 2.8152 | 31.76 | 2 | 66.3 | 18.6 | 15.9 | 2.5 |
| 1 0 3 | 2.8026 | 31.91 | 2 | 18.2 | 1.4 | 3.4 | 0.1 |
| 1 2 1 | 2.7866 | 32.09 | 2 | 155.2 | 100.0 | 94.1 | 86.9 |
| 1 1 3 | 2.7499 | 32.53 | 2 | 121.3 | 59.3 | 49.6 | 23.5 |
| 1 −2 0 | 2.7492 | 32.54 | 2 | 121.4 | 59.3 | 49.6 | 23.5 |
| 2 −1 1 | 2.7156 | 32.96 | 2 | 19.9 | 1.6 | 3.7 | 0.1 |
| 0 2 2 | 2.7026 | 33.12 | 2 | 80.1 | 24.9 | 0.6 | 0.0 |
| 0 0 3 | 2.6826 | 33.38 | 2 | 144.2 | 79.3 | 85.2 | 66.2 |
| 2 −1 0 | 2.6802 | 33.40 | 2 | 143.0 | 77.9 | 84.9 | 65.6 |
| 0 2 −1 | 2.6655 | 33.59 | 2 | 100.8 | 38.2 | 28.9 | 7.5 |
| 2 1 2 | 2.6641 | 33.61 | 2 | 99.6 | 37.2 | 28.5 | 7.3 |
| 1 −2 1 | 2.5754 | 34.81 | 2 | 17.8 | 1.1 | 3.5 | 0.1 |
| 2 −1 2 | 2.4778 | 36.23 | 2 | 21.9 | 1.5 | 3.1 | 0.1 |
| 2 0 3 | 2.3935 | 37.55 | 2 | 22.9 | 1.5 | 4.6 | 0.2 |
| 1 −1 3 | 2.3791 | 37.78 | 2 | 19.1 | 1.1 | 2.8 | 0.1 |
| 2 1 −1 | 2.2258 | 40.50 | 2 | 160.4 | 64.1 | 115.6 | 85.6 |
| 2 −2 1 | 2.1336 | 42.33 | 2 | 21.4 | 1.0 | 4.4 | 0.1 |
| 2 −1 3 | 2.1269 | 42.47 | 2 | 135.1 | 40.9 | 130.3 | 100.0 |
| 2 0 −2 | 2.0657 | 43.79 | 2 | 64.9 | 8.8 | 4.7 | 0.1 |
| 2 2 0 | 2.0506 | 44.13 | 2 | 109.6 | 24.7 | 25.9 | 3.7 |
| 0 1 4 | 2.0380 | 44.42 | 2 | 130.0 | 34.2 | 75.4 | 31.0 |
| −2 2 1 | 2.0368 | 44.44 | 2 | 125.4 | 31.8 | 74.7 | 30.3 |
| 0 3 0 | 2.0231 | 44.76 | 2 | 125.0 | 31.1 | 59.8 | 19.2 |
| 2 2 3 | 2.0227 | 44.77 | 2 | 121.2 | 29.3 | 58.8 | 18.5 |
| 2 0 4 | 1.9794 | 45.80 | 2 | 88.7 | 14.9 | 30.4 | 4.8 |
| 2 −2 2 | 1.9791 | 45.81 | 2 | 88.9 | 14.9 | 30.3 | 4.7 |
| −1 2 3 | 1.9529 | 46.46 | 2 | 118.4 | 25.6 | 76.2 | 29.3 |
| 1 1 −3 | 1.9440 | 46.69 | 2 | 101.6 | 18.7 | 48.1 | 11.5 |
| 3 0 0 | 1.9425 | 46.73 | 2 | 94.8 | 16.2 | 45.4 | 10.3 |
| 1 2 −2 | 1.9376 | 46.85 | 2 | 63.9 | 7.3 | 33.6 | 5.6 |
| 1 3 2 | 1.9369 | 46.87 | 2 | 36.1 | 2.3 | 46.7 | 10.8 |
| 3 1 1 | 1.9363 | 46.89 | 2 | 68.1 | 8.3 | 35.9 | 6.4 |
| 1 2 4 | 1.9276 | 47.11 | 2 | 86.1 | 13.1 | 50.5 | 12.6 |
| −1 3 1 | 1.9272 | 47.12 | 2 | 86.6 | 13.3 | 50.9 | 12.7 |
| 1 −1 4 | 1.8918 | 48.06 | 2 | 79.6 | 10.7 | 18.8 | 1.7 |
| 3 −1 2 | 1.8903 | 48.10 | 2 | 79.7 | 10.7 | 19.6 | 1.8 |
| 1 −2 3 | 1.8887 | 48.14 | 2 | 111.8 | 21.1 | 52.3 | 13.0 |
| 3 0 3 | 1.8875 | 48.17 | 2 | 111.7 | 21.0 | 53.1 | 13.4 |
| 0 3 3 | 1.8017 | 50.62 | 2 | 98.8 | 14.7 | 19.4 | 1.6 |
| 3 −1 3 | 1.7560 | 52.04 | 2 | 27.3 | 1.1 | 6.4 | 0.2 |
| 1 0 −4 | 1.7374 | 52.64 | 2 | 78.0 | 8.4 | 45.5 | 8.5 |
| −3 1 1 | 1.7362 | 52.68 | 2 | 82.5 | 9.4 | 48.5 | 9.6 |
| −2 1 3 | 1.7270 | 52.98 | 2 | 94.7 | 12.2 | 39.7 | 6.4 |
| 1 3 −1 | 1.7237 | 53.09 | 2 | 68.0 | 6.3 | 17.4 | 1.2 |
| 3 2 2 | 1.7228 | 53.12 | 2 | 69.2 | 6.5 | 20.3 | 1.7 |
| 2 3 1 | 1.7094 | 53.57 | 2 | 37.3 | 1.8 | 42.5 | 7.2 |
| 1 0 5 | 1.6977 | 53.97 | 2 | 60.3 | 4.7 | 32.8 | 4.2 |
| 3 −2 1 | 1.6964 | 54.01 | 2 | 61.1 | 4.9 | 34.1 | 4.6 |
| 1 −3 2 | 1.6910 | 54.20 | 2 | 67.3 | 5.8 | 35.3 | 4.8 |
| 3 1 4 | 1.6904 | 54.22 | 2 | 64.1 | 5.3 | 34.2 | 4.5 |
| 2 1 5 | 1.6716 | 54.88 | 2 | 68.8 | 5.9 | 4.4 | 0.1 |
| 2 −3 1 | 1.6712 | 54.89 | 2 | 68.5 | 5.9 | 4.1 | 0.1 |
| 0 2 5 | 1.5598 | 59.19 | 2 | 62.5 | 4.1 | 33.4 | 3.8 |
| −2 3 2 | 1.5592 | 59.21 | 2 | 64.1 | 4.3 | 34.3 | 4.0 |
| 0 4 1 | 1.5498 | 59.61 | 2 | 95.6 | 9.5 | 63.0 | 13.3 |
| 2 3 4 | 1.5497 | 59.61 | 2 | 94.2 | 9.2 | 62.5 | 13.1 |
| 0 2 −4 | 1.5384 | 60.09 | 2 | 86.0 | 7.6 | 71.9 | 17.1 |
| 4 0 2 | 1.5370 | 60.15 | 2 | 77.9 | 6.2 | 69.3 | 15.9 |
| 0 1 −5 | 1.4826 | 62.61 | 2 | 67.5 | 4.2 | 28.3 | 2.5 |
| 4 −1 1 | 1.4811 | 62.67 | 2 | 66.5 | 4.1 | 29.6 | 2.7 |
| 0 3 −3 | 1.4768 | 62.88 | 2 | 73.3 | 5.0 | 37.0 | 4.3 |
| 4 1 3 | 1.4757 | 62.93 | 2 | 66.5 | 4.1 | 35.3 | 3.9 |
| 3 1 −2 | 1.4721 | 63.10 | 2 | 42.7 | 1.7 | 23.6 | 1.7 |
| 3 2 −1 | 1.4680 | 63.30 | 2 | 39.9 | 1.4 | 36.3 | 4.0 |
| −1 1 5 | 1.4642 | 63.48 | 2 | 52.3 | 2.5 | 33.2 | 3.4 |
| −1 3 4 | 1.4638 | 63.50 | 2 | 67.1 | 4.1 | 3.0 | 0.0 |
| −3 2 2 | 1.4634 | 63.52 | 2 | 55.1 | 2.7 | 35.5 | 3.9 |
| 1 4 3 | 1.4543 | 63.97 | 2 | 78.2 | 5.4 | 19.2 | 1.1 |
| 1 3 5 | 1.4518 | 64.09 | 2 | 62.8 | 3.5 | 31.0 | 2.9 |
| −1 4 2 | 1.4515 | 64.10 | 2 | 62.5 | 3.5 | 31.5 | 3.0 |
| 1 4 0 | 1.4506 | 64.15 | 2 | 82.2 | 6.0 | 49.4 | 7.4 |
| 3 3 3 | 1.4501 | 64.17 | 2 | 82.7 | 6.0 | 50.4 | 7.7 |
| 1 1 6 | 1.4390 | 64.73 | 2 | 87.4 | 6.6 | 62.6 | 11.6 |
| 3 −3 0 | 1.4380 | 64.78 | 2 | 85.7 | 6.4 | 62.4 | 11.6 |
| 1 −4 1 | 1.4322 | 65.07 | 2 | 75.8 | 4.9 | 58.0 | 9.9 |
| 3 2 5 | 1.4319 | 65.09 | 2 | 76.6 | 5.0 | 59.1 | 10.3 |
| −2 2 4 | 1.4076 | 66.35 | 2 | 67.0 | 3.7 | 10.8 | 0.3 |
| 3 −1 5 | 1.4060 | 66.44 | 2 | 58.2 | 2.8 | 34.1 | 3.3 |
| 3 −2 4 | 1.4059 | 66.45 | 2 | 58.2 | 2.8 | 34.4 | 3.4 |
| 2 2 −3 | 1.4015 | 66.68 | 2 | 68.3 | 3.8 | 32.5 | 3.0 |
| 4 1 0 | 1.4006 | 66.73 | 2 | 69.5 | 3.9 | 34.5 | 3.4 |
| 2 4 2 | 1.3933 | 67.13 | 2 | 96.3 | 7.4 | 65.4 | 12.1 |
| 3 0 −3 | 1.3771 | 68.02 | 2 | 36.7 | 1.1 | 56.3 | 8.8 |
| 2 2 6 | 1.3749 | 68.14 | 2 | 69.6 | 3.8 | 21.1 | 1.2 |
| 2 −4 0 | 1.3746 | 68.16 | 2 | 69.7 | 3.8 | 20.9 | 1.2 |
| 3 3 0 | 1.3670 | 68.59 | 2 | 114.3 | 10.0 | 126.3 | 43.8 |
| 2 1 −4 | 1.3599 | 69.00 | 2 | 100.9 | 7.7 | 94.1 | 24.1 |
| 4 0 −1 | 1.3591 | 69.05 | 2 | 96.4 | 7.0 | 92.6 | 23.3 |
| 2 3 −2 | 1.3533 | 69.39 | 2 | 62.3 | 2.9 | 34.0 | 3.1 |
| 4 2 1 | 1.3526 | 69.43 | 2 | 56.2 | 2.4 | 32.2 | 2.8 |
| 2 −2 5 | 1.3514 | 69.50 | 2 | 63.4 | 3.0 | 28.5 | 2.2 |
| 0 4 4 | 1.3513 | 69.51 | 2 | 132.5 | 13.1 | 148.9 | 59.8 |
| 4 −1 4 | 1.3507 | 69.54 | 2 | 62.0 | 2.9 | 29.3 | 2.3 |

## Limits

As a test, six supercells were drawn from the harmonic phonons' own distribution of displacements, with zero-point motion. This is the rms force that the harmonic constants miss in them, as a share of the whole, at the first of 100, 300 and 600 K where it passes 40%. The test's supercell is smaller than the phonons', and has harmonic constants of its own. A large share need not shift an element's mean frequency much.

| T (K) | All atoms of F1 | B | O | Sr | Sn |
| --- | --- | --- | --- | --- | --- |
| 300 | 22% | 22% | 21% | 21% | 53% |

Texture, absorption, anomalous scattering and diffuse scattering are left out. Each ordering is periodic, so lines that come only from its order would be weaker, broader or absent in a disordered sample. Neutrons are strongly absorbed by natural B, and that absorption is left out. For Sn in F1 53% of the rms force isn't harmonic at 300 K, so that element's motion is rough from there. No separate long-range electric term is added to the phonons, so the splitting of longitudinal from transverse optical modes is missing at Γ and rough near it.
